# Bound pairs of defects: K3RbV8Ag3AuO24, polymorph F1

The nominal charges in K3RbV8Ag3AuO24 are K +1, Rb +1, V +5, Ag +1, Au +1 and O -2.

Defects of opposite charge attract, and two antisites that undo each other can sit side by side. So the cheapest neutral exchanges or pairs of vacancies were put in one cell and relaxed, the first on its chosen site and the second on the nearest site of its kind. A vacancy near its own interstitial wasn't tried. Such a pair may heal, but where it doesn't it can be much cheaper than the two apart. Such a cell is neutral, but its dipole still meets its images. That is taken away as for two point charges, of the size that the two have when apart, in the static permittivity, and half of it joins the error bar, taken at their nominal charges if those are larger.

The supercell of 80 atoms, the settings of VASP's r²SCAN+rVV10, the formation energy and the crystal's chemical potentials are those of the native point defects. There the perfect cell's energy was −957.5334 eV, and HSE06's band edges gave E_v = −0.165 eV and a gap of 2.97 eV.

## The K-on-Rb antisite with the Rb-on-K antisite

The two sites are 4.84 Å apart in the perfect crystal. VASP printed this energy after each step of the relaxation, in eV, and then these last iterations.

```
   1 F= -.95714794E+03 E0= -.95714794E+03  d E =-.222073E-17
   1 F= -.95652297E+03 E0= -.95652297E+03  d E =-.956523E+03
   2 F= -.95735548E+03 E0= -.95735548E+03  d E =-.957355E+03
   3 F= -.95731705E+03 E0= -.95731705E+03  d E =-.957317E+03
   4 F= -.95740853E+03 E0= -.95740853E+03  d E =-.957409E+03
   5 F= -.95739002E+03 E0= -.95739002E+03  d E =-.957390E+03
   6 F= -.95742107E+03 E0= -.95742107E+03  d E =-.957421E+03
   7 F= -.95741570E+03 E0= -.95741570E+03  d E =-.957416E+03
   8 F= -.95742539E+03 E0= -.95742539E+03  d E =-.957425E+03
   9 F= -.95742262E+03 E0= -.95742262E+03  d E =-.957423E+03
  10 F= -.95742650E+03 E0= -.95742650E+03  d E =-.957427E+03
  11 F= -.95742518E+03 E0= -.95742518E+03  d E =-.957425E+03
  12 F= -.95742696E+03 E0= -.95742696E+03  d E =-.957427E+03
   1 F= -.95742596E+03 E0= -.95742596E+03  d E =-.545735E-58

       N       E                     dE             d eps       ncg     rms          rms(c)
...
DAV:   3    -0.957452043031E+03    0.63543E-01   -0.26044E-01   888   0.163E+00    0.109E+00
DAV:   4    -0.957429748975E+03    0.22294E-01   -0.13501E-01   864   0.126E+00    0.574E-01
DAV:   5    -0.957427650593E+03    0.20984E-02   -0.53249E-02   856   0.675E-01    0.410E-01
DAV:   6    -0.957426299082E+03    0.13515E-02   -0.17749E-02   856   0.340E-01    0.177E-01
DAV:   7    -0.957426113579E+03    0.18550E-03   -0.54425E-03   848   0.211E-01    0.180E-01
DAV:   8    -0.957425963600E+03    0.14998E-03   -0.12481E-03   656   0.113E-01
   1 F= -.95742596E+03 E0= -.95742596E+03  d E =-.545735E-58

  free  energy   TOTEN  =      -957.42596360 eV
  energy  without entropy=     -957.42596360  energy(sigma->0) =     -957.42596360
```

With the other k-point the same atoms gave this.

```
   1 F= -.95742373E+03 E0= -.95742373E+03  d E =-.497611E-26
```

Among the native defects, the two relaxed states gave these values.

| State | E_defect − E_perfect (eV) | Far atoms' constant (V) | E_corr (eV) | E_f against the pure elements, at E_F = 0 (eV) |
|---|---|---|---|---|
| K-on-Rb antisite at 0 | 7.874 | 0.000 | 0.000 | −0.05 |
| Rb-on-K antisite at 0 | −7.838 | 0.000 | 0.000 | 0.09 |

The pair's cell lies −957.4260 − (−957.5334) = 0.107 eV from the perfect one, and its largest force ended at 0.064 eV/Å. The relaxation and the second sampling of k took 17 min of wall time on 16 CPU cores. Far apart the two are cheapest at charges 0 and 0, where they cost (7.874) + (0.000) + (−7.838) + (0.000) = 0.036 eV, counting each one's difference and its correction. Their binding energy is 0.036 − (0.107) = −0.07 ± 0.01 eV, where a positive value means that they attract. The error bar covers the k-points, the corrections and the three relaxations, and leaves out strain between images and the functional. An exchange adds and removes nothing, so the pair costs 0.11 eV under any conditions.

## The Ag-on-Au antisite with the Au-on-Ag antisite

The two sites are 4.09 Å apart in the perfect crystal. VASP printed this energy after each step of the relaxation, in eV, and then these last iterations.

```
   1 F= -.95610920E+03 E0= -.95610920E+03  d E =-.169971E-24
   1 F= -.95630304E+03 E0= -.95630304E+03  d E =-.956303E+03
   2 F= -.95667050E+03 E0= -.95667050E+03  d E =-.956670E+03
   3 F= -.95683879E+03 E0= -.95683879E+03  d E =-.956839E+03
   4 F= -.95689884E+03 E0= -.95689884E+03  d E =-.956899E+03
   5 F= -.95696907E+03 E0= -.95696907E+03  d E =-.956969E+03
   6 F= -.95700590E+03 E0= -.95700590E+03  d E =-.957006E+03
   7 F= -.95705142E+03 E0= -.95705142E+03  d E =-.957051E+03
   8 F= -.95707908E+03 E0= -.95707908E+03  d E =-.957079E+03
   9 F= -.95709473E+03 E0= -.95709473E+03  d E =-.957095E+03
  10 F= -.95709796E+03 E0= -.95709796E+03  d E =-.957098E+03
  11 F= -.95710542E+03 E0= -.95710542E+03  d E =-.957105E+03
  12 F= -.95711248E+03 E0= -.95711248E+03  d E =-.957112E+03
  13 F= -.95712105E+03 E0= -.95712105E+03  d E =-.957121E+03
  14 F= -.95712376E+03 E0= -.95712376E+03  d E =-.957124E+03
  15 F= -.95712933E+03 E0= -.95712933E+03  d E =-.957129E+03
  16 F= -.95712846E+03 E0= -.95712846E+03  d E =-.957128E+03
  17 F= -.95713270E+03 E0= -.95713270E+03  d E =-.957133E+03
  18 F= -.95713096E+03 E0= -.95713096E+03  d E =-.957131E+03
  19 F= -.95713469E+03 E0= -.95713469E+03  d E =-.957135E+03
  20 F= -.95713271E+03 E0= -.95713271E+03  d E =-.957133E+03
  21 F= -.95713577E+03 E0= -.95713577E+03  d E =-.957136E+03
   1 F= -.95713495E+03 E0= -.95713495E+03  d E =-.295065E-14

       N       E                     dE             d eps       ncg     rms          rms(c)
...
DAV:   5    -0.957137428679E+03    0.35276E-02   -0.69708E-02   880   0.799E-01    0.456E-01
DAV:   6    -0.957135780206E+03    0.16485E-02   -0.26285E-02   864   0.437E-01    0.272E-01
DAV:   7    -0.957135280079E+03    0.50013E-03   -0.78077E-03   856   0.253E-01    0.188E-01
DAV:   8    -0.957135145891E+03    0.13419E-03   -0.22657E-03   768   0.139E-01    0.154E-01
DAV:   9    -0.957134980417E+03    0.16547E-03   -0.60629E-04   456   0.958E-02    0.675E-02
DAV:  10    -0.957134951512E+03    0.28905E-04   -0.27276E-04   360   0.587E-02
   1 F= -.95713495E+03 E0= -.95713495E+03  d E =-.295065E-14

  free  energy   TOTEN  =      -957.13495151 eV
  energy  without entropy=     -957.13495151  energy(sigma->0) =     -957.13495151
```

With the other k-point the same atoms gave this.

```
   1 F= -.95713569E+03 E0= -.95713569E+03  d E =-.114971E-15
```

Among the native defects, the two relaxed states gave these values.

| State | E_defect − E_perfect (eV) | Far atoms' constant (V) | E_corr (eV) | E_f against the pure elements, at E_F = 0 (eV) |
|---|---|---|---|---|
| Ag-on-Au antisite at 0 | 28.278 | 0.000 | 0.000 | −1.07 |
| Au-on-Ag antisite at 0 | −27.895 | 0.000 | 0.000 | 1.45 |

The pair's cell lies −957.1350 − (−957.5334) = 0.398 eV from the perfect one, and its largest force ended at 0.099 eV/Å. The relaxation and the second sampling of k took 27 min of wall time on 16 CPU cores. Far apart the two are cheapest at charges 0 and 0, where they cost (28.278) + (0.000) + (−27.895) + (0.000) = 0.383 eV, counting each one's difference and its correction. Their binding energy is 0.383 − (0.398) = −0.02 ± 0.01 eV, where a positive value means that they attract. The error bar covers the k-points, the corrections and the three relaxations, and leaves out strain between images and the functional. An exchange adds and removes nothing, so the pair costs 0.40 eV under any conditions.

## The Ag-on-K antisite with the K-on-Ag antisite

The two sites are 3.41 Å apart in the perfect crystal. VASP printed this energy after each step of the relaxation, in eV, and then these last iterations.

```
   1 F= -.95552143E+03 E0= -.95552143E+03  d E =-.408588E-36
   1 F= -.95636936E+03 E0= -.95636936E+03  d E =-.956369E+03
   2 F= -.95642033E+03 E0= -.95642033E+03  d E =-.956420E+03
   3 F= -.95667529E+03 E0= -.95667529E+03  d E =-.956675E+03
   4 F= -.95661773E+03 E0= -.95661773E+03  d E =-.956618E+03
   5 F= -.95678708E+03 E0= -.95678708E+03  d E =-.956787E+03
   6 F= -.95675615E+03 E0= -.95675615E+03  d E =-.956756E+03
   7 F= -.95681598E+03 E0= -.95681598E+03  d E =-.956816E+03
   8 F= -.95683103E+03 E0= -.95683103E+03  d E =-.956831E+03
   9 F= -.95683919E+03 E0= -.95683919E+03  d E =-.956839E+03
  10 F= -.95684893E+03 E0= -.95684893E+03  d E =-.956849E+03
  11 F= -.95685638E+03 E0= -.95685638E+03  d E =-.956856E+03
  12 F= -.95686114E+03 E0= -.95686114E+03  d E =-.956861E+03
  13 F= -.95686568E+03 E0= -.95686568E+03  d E =-.956866E+03
  14 F= -.95686752E+03 E0= -.95686752E+03  d E =-.956868E+03
  15 F= -.95686999E+03 E0= -.95686999E+03  d E =-.956870E+03
  16 F= -.95687110E+03 E0= -.95687110E+03  d E =-.956871E+03
  17 F= -.95687166E+03 E0= -.95687166E+03  d E =-.956872E+03
  18 F= -.95687234E+03 E0= -.95687234E+03  d E =-.956872E+03
   1 F= -.95687250E+03 E0= -.95687250E+03  d E =-.362204E-13

       N       E                     dE             d eps       ncg     rms          rms(c)
...
DAV:   5    -0.956874297406E+03    0.21853E-02   -0.43718E-02   880   0.620E-01    0.372E-01
DAV:   6    -0.956873122982E+03    0.11744E-02   -0.16894E-02   856   0.316E-01    0.166E-01
DAV:   7    -0.956872776261E+03    0.34672E-03   -0.38054E-03   848   0.187E-01    0.155E-01
DAV:   8    -0.956872663992E+03    0.11227E-03   -0.16515E-03   712   0.117E-01    0.115E-01
DAV:   9    -0.956872497947E+03    0.16605E-03   -0.30910E-04   360   0.813E-02    0.486E-02
DAV:  10    -0.956872497358E+03    0.58862E-06   -0.51002E-04   480   0.498E-02
   1 F= -.95687250E+03 E0= -.95687250E+03  d E =-.362204E-13

  free  energy   TOTEN  =      -956.87249736 eV
  energy  without entropy=     -956.87249736  energy(sigma->0) =     -956.87249736
```

With the other k-point the same atoms gave this.

```
   1 F= -.95686926E+03 E0= -.95686926E+03  d E =-.146696E-21
```

Among the native defects, the two relaxed states gave these values.

| State | E_defect − E_perfect (eV) | Far atoms' constant (V) | E_corr (eV) | E_f against the pure elements, at E_F = 0 (eV) |
|---|---|---|---|---|
| Ag-on-K antisite at 0 | −11.701 | 0.000 | 0.000 | 3.62 |
| K-on-Ag antisite at 0 | 12.330 | 0.000 | 0.000 | −2.99 |

The pair's cell lies −956.8725 − (−957.5334) = 0.661 eV from the perfect one, and its largest force ended at 0.067 eV/Å. The relaxation and the second sampling of k took 33 min of wall time on 16 CPU cores. Far apart the two are cheapest at charges 0 and 0, where they cost (−11.701) + (0.000) + (12.330) + (0.000) = 0.629 eV, counting each one's difference and its correction. Their binding energy is 0.629 − (0.661) = −0.03 ± 0.01 eV, where a positive value means that they attract. The error bar covers the k-points, the corrections and the three relaxations, and leaves out strain between images and the functional. An exchange adds and removes nothing, so the pair costs 0.66 eV under any conditions.

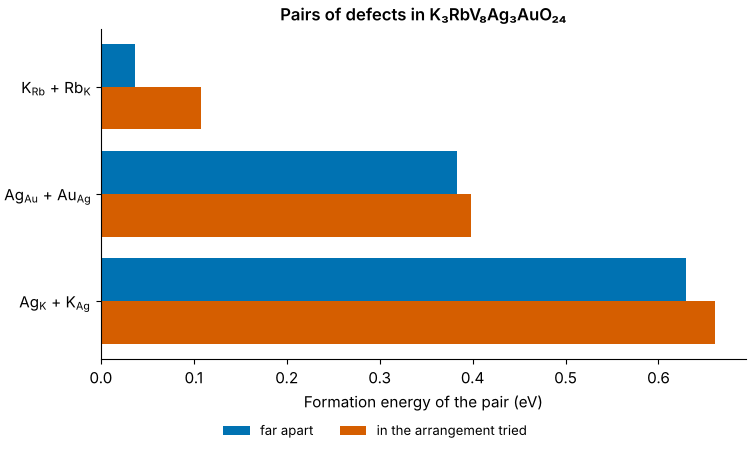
Each neutral pair's formation energy with its two defects far apart, and with the second on the nearest site of its kind to the first one's chosen site, which needn't be the closest pair in the crystal. The difference is their binding energy. A subscript is the site.

One arrangement of each pair was tried: the first defect on its chosen site, and the second on the nearest to that, which needn't be its own best. Another may bind more strongly.
